# The vibrations of RbMg2Tl4HgI10

The nominal charges in RbMg2Tl4HgI10 are Rb +1, Mg +2, Tl +1, Hg +1 and I -1. These are the harmonic vibrations of its low states, in a learned interatomic potential.

## S1, at 0.0 meV/atom

Harmonic phonons, in a supercell of 36 atoms: the mean frequency is 2.27 THz and the highest 8.70 THz.
At the few wave vectors tested for instability, no mode lies below 0.3i THz.
The zero-point energy is 14.1 meV/atom. The vibrational free energy is -102.2 meV/atom at 300 K and -564.3 at 900 K, with entropies of 7.01 and 10.28 k per atom.

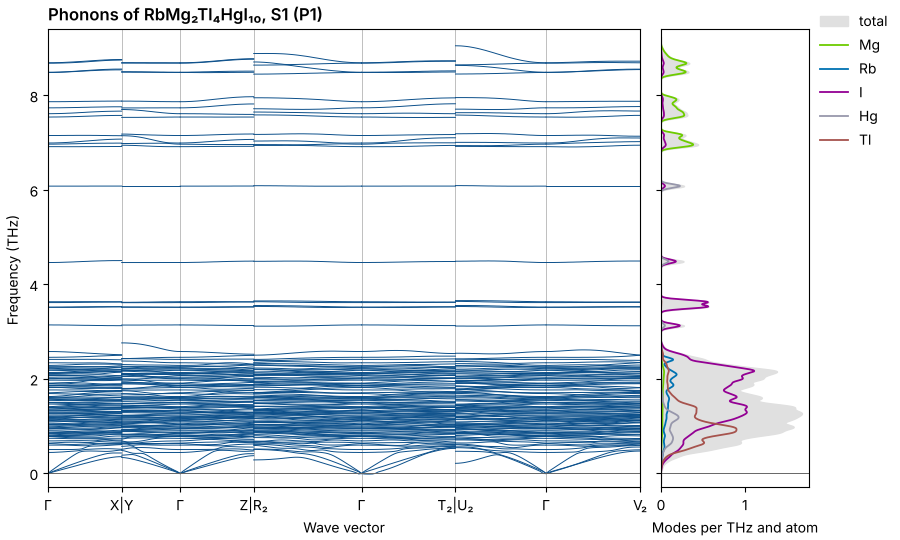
The phonon dispersion of S1, the lowest state, and its density of states by element, from finite displacements in a supercell of 288 atoms in the learned potential, with no splitting of longitudinal and transverse optical modes at Γ. No branch is imaginary. The top tenth of the frequency range, which ends near 9.0 THz, is 90% Mg by kinetic energy, and the lowest 15% of the modes are 52% Tl and 32% I.

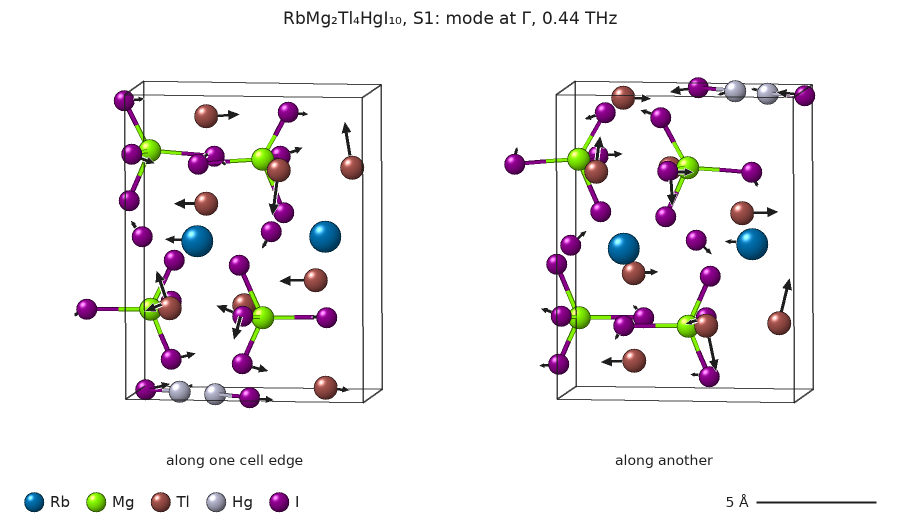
The lowest optical mode at Γ, in S1: 0.44 THz (15 cm⁻¹). By kinetic energy it is 70% Tl and 26% I. The arrows give the atoms' displacements, much enlarged and seen along two edges of the cell. Those under 15% of the largest are left out.

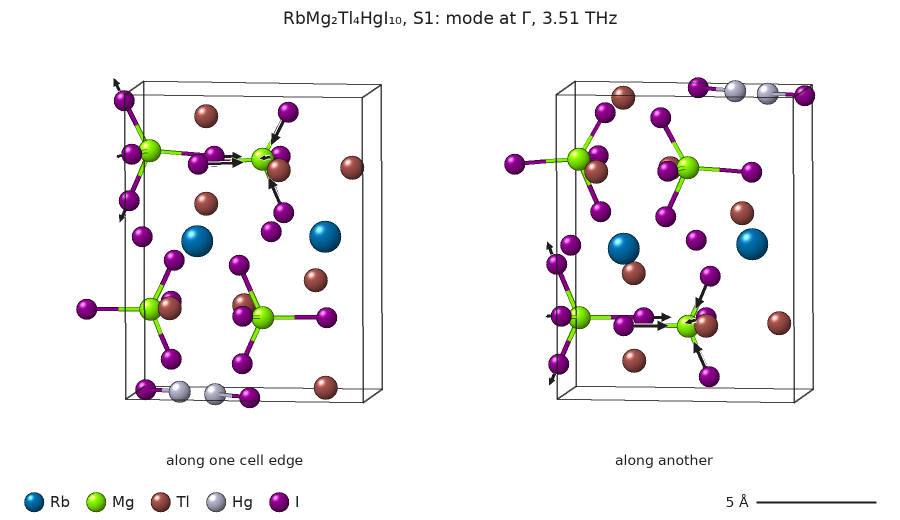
The mode at Γ in which I carries most of the motion, in S1: 3.51 THz (117 cm⁻¹). By kinetic energy it is 100% I. The arrows give the atoms' displacements, much enlarged and seen along two edges of the cell. Those under 15% of the largest are left out.

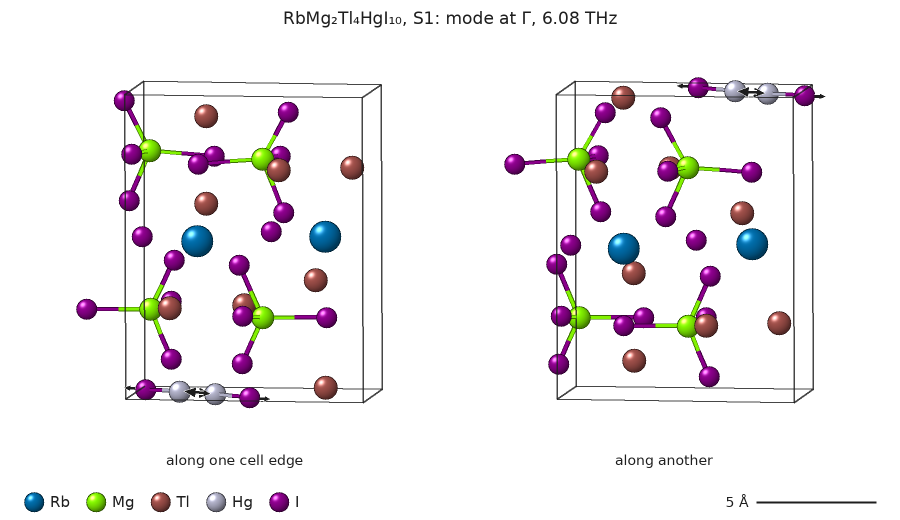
The mode at Γ in which Hg carries most of the motion, in S1: 6.08 THz (203 cm⁻¹). By kinetic energy it is 82% Hg and 17% I. The arrows give the atoms' displacements, much enlarged and seen along two edges of the cell. Those under 15% of the largest are left out.

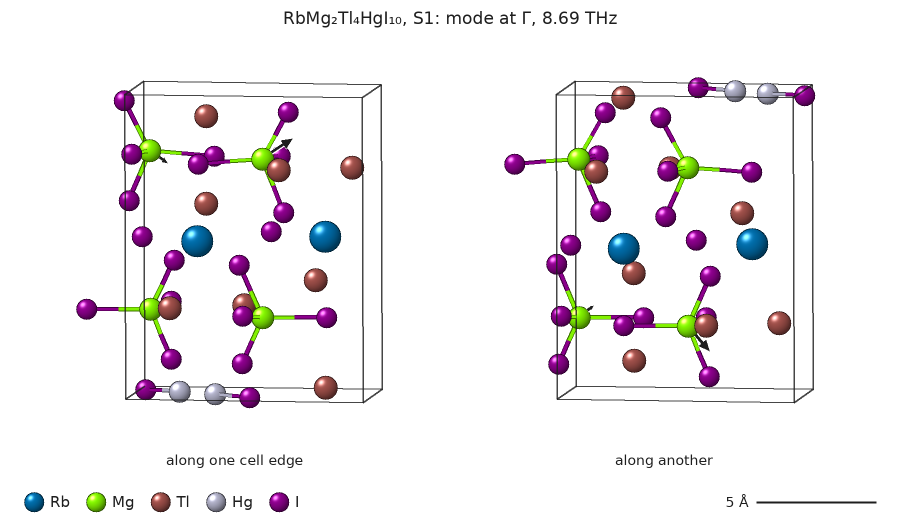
The highest mode at Γ, in S1: 8.69 THz (290 cm⁻¹). By kinetic energy it is 90% Mg. The arrows give the atoms' displacements, much enlarged and seen along two edges of the cell. Those under 15% of the largest are left out.

## S11, at +4.2 meV/atom

Harmonic phonons, in a supercell of 72 atoms: the mean frequency is 2.24 THz and the highest 8.13 THz.
This small supercell only interpolates most wave vectors, so imaginary modes in it are weak evidence of instability. They came out at q = (0, 0.5, 0), 0.58i THz (its cell is too large to follow); q = (0, 0.5, 0.5), 0.56i THz (its cell is too large to follow); q = (0, 0, 0.5), 0.33i THz (its cell is too large to follow).
On the mesh, 0.5% of the modes came out below 0.3i THz. Imaginary modes count as real in what follows.
The zero-point energy is 13.9 meV/atom. The vibrational free energy is -95.5 meV/atom at 300 K and -543.8 at 900 K, with entropies of 6.74 and 10.02 k per atom.

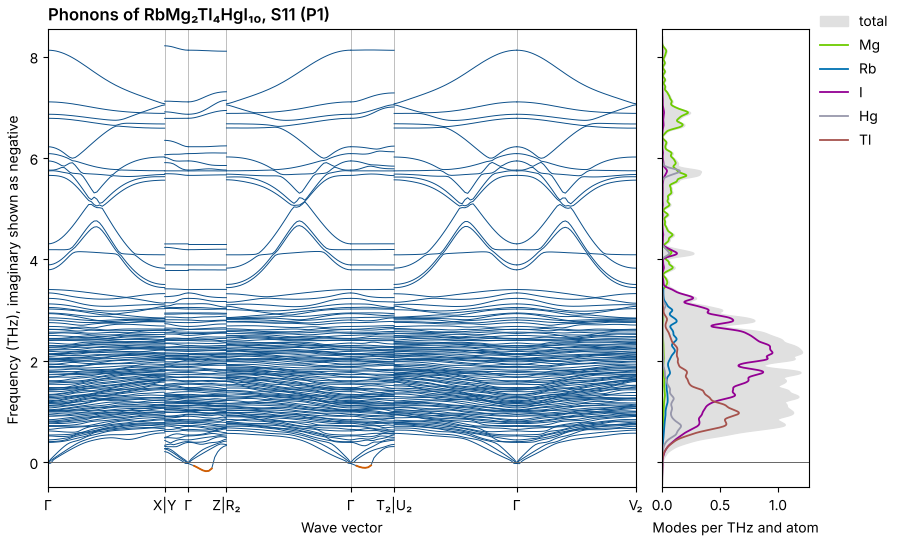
The phonon dispersion of S11, at +4.2 meV/atom, and its density of states by element, from finite displacements in a supercell of 576 atoms in the learned potential, with no splitting of longitudinal and transverse optical modes at Γ. A branch dips to 0.18i THz, but only where it is interpolated: at the wave vectors that the supercell holds, none is imaginary. The search's smaller supercell had given 0.58i THz at q = (0, 0.5, 0), which this one doesn't bear out. The top tenth of the frequency range, which ends near 8.2 THz, is 92% Mg by kinetic energy, and the lowest 15% of the modes are 51% Tl and 32% I.

## S14, at +4.4 meV/atom

Harmonic phonons, in a supercell of 72 atoms: the mean frequency is 2.23 THz and the highest 8.25 THz.
At the few wave vectors tested for instability, no mode lies below 0.3i THz.
On the mesh, 0.1% of the modes came out below 0.3i THz. Imaginary modes count as real in what follows.
The zero-point energy is 13.9 meV/atom. The vibrational free energy is -96.1 meV/atom at 300 K and -545.7 at 900 K, with entropies of 6.77 and 10.04 k per atom.

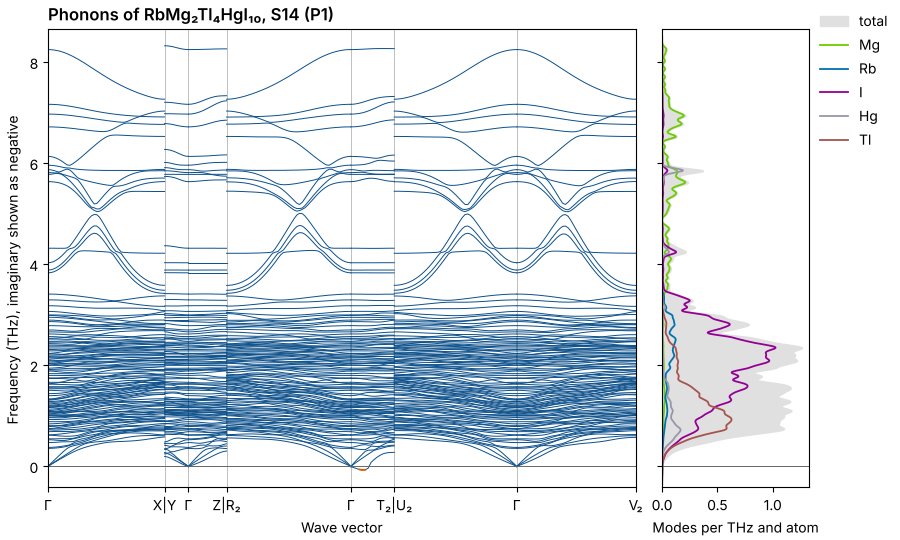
The phonon dispersion of S14, at +4.4 meV/atom, and its density of states by element, from finite displacements in a supercell of 576 atoms in the learned potential, with no splitting of longitudinal and transverse optical modes at Γ. No branch is imaginary by more than 0.1i THz. The top tenth of the frequency range, which ends near 8.3 THz, is 92% Mg by kinetic energy, and the lowest 15% of the modes are 51% Tl and 31% I.
